# The statistical mechanics of Cs5NaSb2O8

The nominal charges in Cs5NaSb2O8 are Cs +1, Na +1, Sb +5 and O -2. This works out the orderings within each of its polymorphs, which polymorph is lowest at each temperature, and whether it would split into other compounds. These energies come from a learned interatomic potential, not from DFT, and are for static structures at zero pressure. Heights are in meV per atom above the lowest state that the search found. A structure is given by its space group, its conventional cell in Å and degrees, and one atom of each site, with its Wyckoff position and fractional coordinates. Wave vectors and meshes refer to the primitive cell that was calculated, which isn't always the one printed. An atom's neighbours are those within 1.2 times the distance of its nearest, with each distance scaled by the two atoms' covalent radii, and any within the sum of those radii.

## Exchanges

The energy in eV to exchange two atoms and relax, from the cheapest to the dearest exchange tried:
In S1, in a cell of 32 atoms: Na with Sb, 7.33; Na with Cs, 0.00 to 1.16; Sb with Cs, 6.03 to 12.18.
In S2, in a cell of 32 atoms: Na with Sb, 7.33; Na with Cs, 0.00 to 1.16; Sb with Cs, 6.15 to 12.18.
In S3, in a cell of 32 atoms: Na with Sb, 7.33 to 7.39; Na with Cs, 0.00 to 1.16; Sb with Cs, 6.01 to 11.89.
In S99, in a cell of 64 atoms: Na with Sb, 5.73 to 11.78; Na with Cs, 0.57 to 1.20; Sb with Cs, 5.72 to 13.03.
In S145, in a cell of 64 atoms: Na with Sb, 5.67 to 11.52; Na with Cs, 0.64 to 1.01; Sb with Cs, 5.00 to 12.38.
In S397, in a cell of 64 atoms: Na with Sb, 7.14 to 11.39; Na with Cs, 0.37 to 0.68; Sb with Cs, 7.65 to 12.67.
In S420, in a cell of 64 atoms: Na with Sb, 5.45 to 11.64; Na with Cs, 0.10 to 0.79; Sb with Cs, 5.70 to 12.24.
In S509, in a cell of 64 atoms: Na with Sb, 5.28 to 11.24; Na with Cs, 0.13 to 0.67; Sb with Cs, 5.90 to 12.77.
In S540, in a cell of 64 atoms: Na with Sb, 3.97 to 11.17; Na with Cs, 0.75 to 1.02; Sb with Cs, 6.14 to 13.17.
In S593, in a cell of 64 atoms: Na with Sb, 3.46 to 10.78; Na with Cs, -0.04 to 0.87; Sb with Cs, 5.31 to 11.90.
In S602, in a cell of 64 atoms: Na with Sb, 5.14 to 11.22; Na with Cs, -0.10 to 0.75; Sb with Cs, 4.76 to 12.74.
In S629, in a cell of 64 atoms: Na with Sb, 3.69 to 10.92; Na with Cs, 0.45 to 0.90; Sb with Cs, 6.06 to 12.79.

## Framework F1

Framework F1 was taken from state S3. In its cell of 32 atoms, Na and Cs share sites, which gives 66 arrangements. With the shared sites taken as alike it has space group P2/c, and 4 symmetry operations map the cell on itself. Symmetry leaves 27 distinct ones, and all were relaxed. In 18 the atoms left the framework as they relaxed.

At 300 K, kT = 0.02585 eV. For F1, the 10 largest terms g exp(−ΔE/kT), with ΔE in eV for the cell of 32 atoms above its lowest ordering, and g the number of arrangements that an ordering stands for:
2 × exp(−0.0002/0.02585) = 1.985
2 × exp(−0.0007/0.02585) = 1.949
2 × exp(−0.0039/0.02585) = 1.72
1 × exp(−0.0000/0.02585) = 1
1 × exp(−0.0011/0.02585) = 0.9576
1 × exp(−0.0808/0.02585) = 0.04392
4 × exp(−0.4301/0.02585) = 2.377e-07
4 × exp(−0.6457/0.02585) = 5.679e-11
2 × exp(−0.8994/0.02585) = 1.554e-15
4 × exp(−0.9260/0.02585) = 1.114e-15
The other 17 orderings add 8.882e-16.
Z = 7.655, so F = −kT ln Z = -0.0526 eV for the cell, or -1.64 meV/atom. The mean ΔE is 0.0017 eV, so S = ln Z + ⟨ΔE⟩/kT = 2.035 + 0.066 = 2.101 k for the cell, against ln 66 = 4.190 k for a random arrangement.

At 900 K, kT = 0.07756 eV. For F1, the 10 largest terms g exp(−ΔE/kT), with ΔE in eV for the cell of 32 atoms above its lowest ordering, and g the number of arrangements that an ordering stands for:
2 × exp(−0.0002/0.07756) = 1.995
2 × exp(−0.0007/0.07756) = 1.983
2 × exp(−0.0039/0.07756) = 1.902
1 × exp(−0.0000/0.07756) = 1
1 × exp(−0.0011/0.07756) = 0.9857
1 × exp(−0.0808/0.07756) = 0.3528
4 × exp(−0.4301/0.07756) = 0.01561
4 × exp(−0.6457/0.07756) = 0.0009686
4 × exp(−0.9260/0.07756) = 2.612e-05
2 × exp(−0.8994/0.07756) = 1.839e-05
The other 17 orderings add 5.86e-05.
Z = 8.235, so F = −kT ln Z = -0.1635 eV for the cell, or -5.11 meV/atom. The mean ΔE is 0.0056 eV, so S = ln Z + ⟨ΔE⟩/kT = 2.108 + 0.072 = 2.181 k for the cell, against ln 66 = 4.190 k for a random arrangement.

For F1 against temperature: the mean energy and the free energy of the arrangements (meV/atom above the lowest state, without vibrations), their entropy and heat capacity (k per atom), the lowest ordering's share, and the Warren–Cowley parameters of nearest shared sites (Na-Cs), which are negative where unlike neighbours are commoner than by chance. Where the atoms' sizes differ much, that shell can miss the longer bonds, and since the parameters are normalised by the overall composition they can then pass their usual bounds. An ordering's symmetry copies count as arrangements here. A random arrangement's entropy is 0.131 k per atom.
100 K: E +0.1, F -0.5, S 0.065, C 0.001, lowest 14%, α 0.04; 59% has left the framework
200 K: E +0.1, F -1.1, S 0.065, C 0.001, lowest 13%, α 0.04; 61% has left the framework
300 K: E +0.1, F -1.6, S 0.066, C 0.002, lowest 13%, α 0.04; 61% has left the framework
450 K: E +0.1, F -2.5, S 0.066, C 0.002, lowest 13%, α 0.04; 62% has left the framework
600 K: E +0.1, F -3.3, S 0.067, C 0.002, lowest 12%, α 0.04; 63% has left the framework
750 K: E +0.2, F -4.2, S 0.068, C 0.003, lowest 12%, α 0.03; 63% has left the framework
900 K: E +0.2, F -5.1, S 0.068, C 0.003, lowest 12%, α 0.03; 64% has left the framework
1050 K: E +0.3, F -6.0, S 0.069, C 0.005, lowest 12%, α 0.03; 64% has left the framework
1200 K: E +0.3, F -6.9, S 0.070, C 0.007, lowest 12%, α 0.03; 64% has left the framework
1500 K: E +0.6, F -8.7, S 0.072, C 0.011, lowest 12%, α 0.03; 65% has left the framework
1800 K: E +0.9, F -10.6, S 0.074, C 0.018, lowest 11%, α 0.02; 65% has left the framework

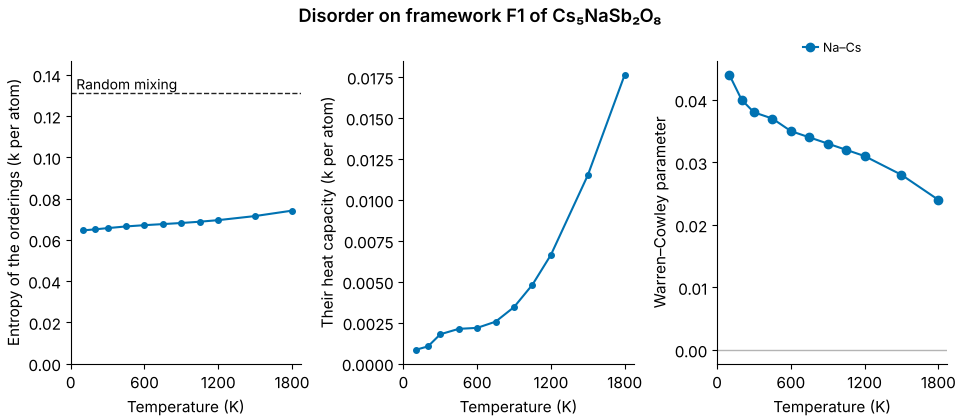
The orderings of framework F1 in equilibrium, without vibrations. Their entropy is 0.066 k per atom at 300 K and 0.068 at 900 K, against 0.131 for random mixing. A negative Warren–Cowley parameter means that unlike neighbours are commoner than by chance; up to 65% of the weight is on orderings that left the framework.

The lowest ordering of F1:
P-1; a 8.769, b 8.785, c 9.257, α 91.3, β 90.1, γ 90.1
Cs 2i 0.703 0.205 0.988
Cs 2i 0.704 0.795 0.510
Cs 2i 0.007 0.501 0.750
Cs 2i 0.997 0.001 0.250
Cs 2i 0.511 0.500 0.250
Na 2i 0.485 0.998 0.749
Sb 2i 0.757 0.257 0.499
Sb 2i 0.757 0.743 0.001
O 2i 0.275 0.468 0.014
O 2i 0.275 0.532 0.484
O 2i 0.318 0.184 0.821
O 2i 0.660 0.844 0.850
O 2i 0.315 0.813 0.682
O 2i 0.657 0.154 0.646
O 2i 0.969 0.775 0.994
O 2i 0.969 0.225 0.509
Cs has 5 to 9 O at 2.88–3.91 Å (uncounted ones from 3.50); Na has 4 O at 2.26–2.28 Å; Sb has 4 O at 1.88 Å.
Volume 22.28 Å³/atom. Energy 0.0 meV/atom.

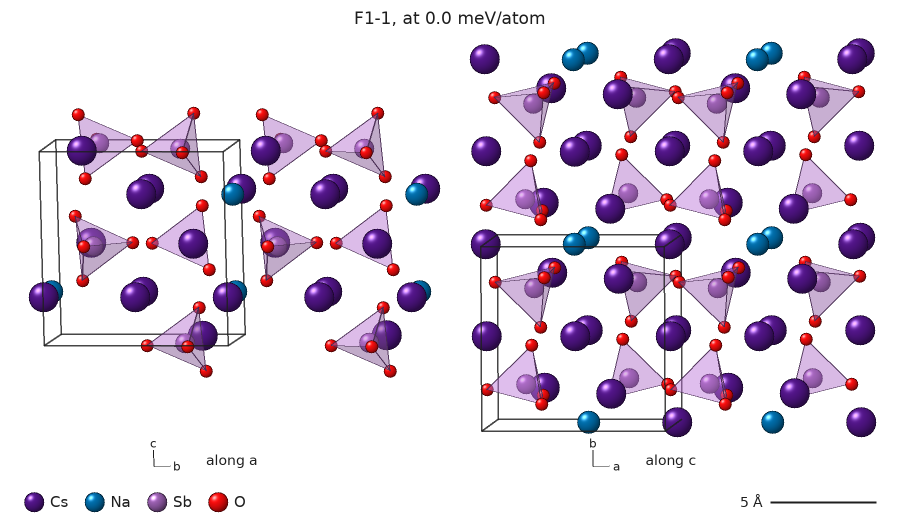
F1-1, at 0.0 meV/atom, seen along a (left) and along c (right), with its conventional cell outlined. Polyhedra are drawn round Sb, and the bonds of Cs and Na are left out.

The special quasirandom structure of F1, relaxed:
P1; a 8.668, b 8.807, c 9.942, α 89.0, β 87.8, γ 85.5
Cs 0.012 0.539 0.740
Cs 0.042 0.477 0.234
Cs 0.704 0.703 0.023
Cs 0.202 0.784 0.456
Cs 0.825 0.192 0.458
Cs 0.543 0.980 0.727
Cs 0.516 0.472 0.301
Cs 0.520 0.502 0.713
Cs 0.475 0.012 0.257
Cs 0.010 0.021 0.775
Na 0.294 0.206 0.954
Na 0.933 0.978 0.140
Sb 0.756 0.741 0.461
Sb 0.280 0.256 0.550
Sb 0.235 0.792 0.017
Sb 0.709 0.235 0.010
O 0.498 0.293 0.042
O 0.354 0.759 0.858
O 0.491 0.212 0.505
O 0.540 0.772 0.488
O 0.788 0.349 0.865
O 0.040 0.716 0.005
O 0.256 0.253 0.739
O 0.854 0.836 0.599
O 0.339 0.714 0.169
O 0.815 0.255 0.169
O 0.809 0.530 0.468
O 0.227 0.455 0.489
O 0.188 0.003 0.045
O 0.736 0.024 0.975
O 0.815 0.822 0.292
O 0.160 0.113 0.478
Cs has 4 to 8 O at 2.86–3.55 Å (uncounted ones from 3.45); Na has 3 or 4 O at 2.20–2.58 Å; Sb has 4 O at 1.87–1.89 Å.
Volume 23.62 Å³/atom. Energy +30.3 meV/atom.

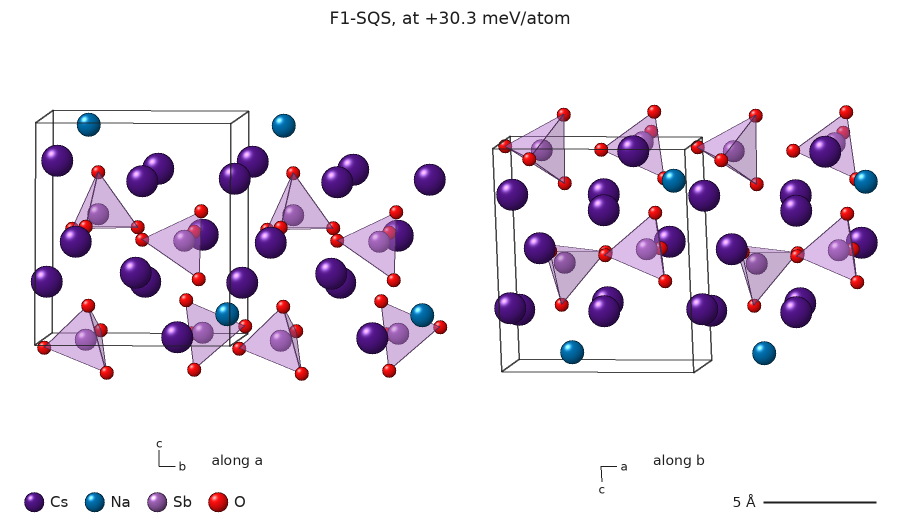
F1-SQS, at +30.3 meV/atom, seen along a (left) and along b (right), with its conventional cell outlined. Polyhedra are drawn round Sb, and the bonds of Cs and Na are left out.

## Framework F2

Framework F2 was taken from state S397. In its cell of 64 atoms, Na and Cs share sites, which gives 10626 arrangements. With the shared sites taken as alike it has space group Pc, and 4 symmetry operations map the cell on itself. 850 distinct ones were relaxed. A lattice cluster expansion proposed most of them, by importance sampling, but every energy is the potential's own. In 320 the atoms left the framework as they relaxed.

At 300 K, kT = 0.02585 eV. For F2, the 10 largest terms g exp(−ΔE/kT), with ΔE in eV for the cell of 64 atoms above its lowest ordering, and g the number of arrangements that an ordering stands for:
4 × exp(−0.0000/0.02585) = 4
4 × exp(−0.0470/0.02585) = 0.65
4 × exp(−0.1028/0.02585) = 0.07505
4 × exp(−0.1062/0.02585) = 0.06582
4 × exp(−0.1548/0.02585) = 0.01005
4 × exp(−0.1814/0.02585) = 0.003581
4 × exp(−0.1855/0.02585) = 0.003064
4 × exp(−0.2933/0.02585) = 4.728e-05
4 × exp(−0.4371/0.02585) = 1.815e-07
4 × exp(−0.4950/0.02585) = 1.931e-08
The other 840 orderings add 9.518e-11.
Z = 4.808, so F = −kT ln Z = -0.0406 eV for the cell, or -0.63 meV/atom. The mean ΔE is 0.0100 eV, so S = ln Z + ⟨ΔE⟩/kT = 1.570 + 0.386 = 1.957 k for the cell, against ln 10626 = 9.271 k for a random arrangement.

At 900 K, kT = 0.07756 eV. For F2, the 10 largest terms g exp(−ΔE/kT), with ΔE in eV for the cell of 64 atoms above its lowest ordering, and g the number of arrangements that an ordering stands for:
4 × exp(−0.0000/0.07756) = 4
4 × exp(−0.0470/0.07756) = 2.183
4 × exp(−0.1028/0.07756) = 1.063
4 × exp(−0.1062/0.07756) = 1.017
4 × exp(−0.1548/0.07756) = 0.5439
4 × exp(−0.1814/0.07756) = 0.3855
4 × exp(−0.1855/0.07756) = 0.366
4 × exp(−0.2933/0.07756) = 0.09111
4 × exp(−0.4371/0.07756) = 0.01427
4 × exp(−0.4950/0.07756) = 0.00676
The other 840 orderings add 0.00446.
Z = 9.675, so F = −kT ln Z = -0.1760 eV for the cell, or -2.75 meV/atom. The mean ΔE is 0.0601 eV, so S = ln Z + ⟨ΔE⟩/kT = 2.270 + 0.775 = 3.044 k for the cell, against ln 10626 = 9.271 k for a random arrangement.

For F2 against temperature: the mean energy and the free energy of the arrangements (meV/atom above the lowest state, without vibrations), their entropy and heat capacity (k per atom), the lowest ordering's share, and the Warren–Cowley parameters of nearest shared sites (Na-Cs), which are negative where unlike neighbours are commoner than by chance. Where the atoms' sizes differ much, that shell can miss the longer bonds, and since the parameters are normalised by the overall composition they can then pass their usual bounds. An ordering's symmetry copies count as arrangements here. A random arrangement's entropy is 0.145 k per atom.
100 K: E +7.2, F +7.0, S 0.022, C 0.002, lowest 100%, α 0.11; 100% has left the framework
200 K: E +7.2, F +6.8, S 0.026, C 0.009, lowest 93%, α 0.11; 100% has left the framework
300 K: E +7.3, F +6.5, S 0.031, C 0.014, lowest 83%, α 0.10; 100% has left the framework
450 K: E +7.5, F +6.1, S 0.037, C 0.017, lowest 68%, α 0.09; 100% has left the framework
600 K: E +7.7, F +5.6, S 0.042, C 0.016, lowest 56%, α 0.09; 100% has left the framework
750 K: E +7.9, F +5.0, S 0.045, C 0.014, lowest 48%, α 0.08; 100% has left the framework
900 K: E +8.1, F +4.4, S 0.048, C 0.012, lowest 41%, α 0.08; 100% has left the framework
1050 K: E +8.2, F +3.8, S 0.049, C 0.012, lowest 37%, α 0.07; 100% has left the framework
1200 K: E +8.4, F +3.1, S 0.051, C 0.012, lowest 33%, α 0.07; 100% has left the framework
1500 K: E +8.8, F +1.8, S 0.054, C 0.019, lowest 28%, α 0.07; 99% has left the framework
1800 K: E +9.5, F +0.3, S 0.059, C 0.037, lowest 24%, α 0.06; 98% has left the framework

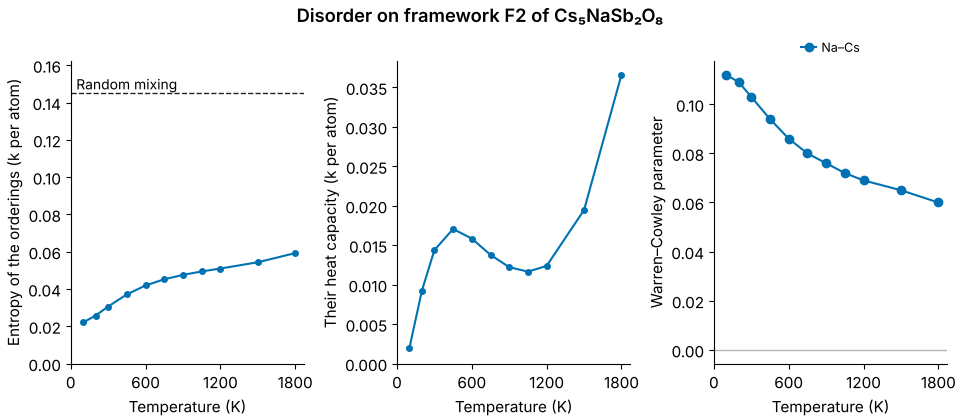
The orderings of framework F2 in equilibrium, without vibrations. Their entropy is 0.031 k per atom at 300 K and 0.048 at 900 K, against 0.145 for random mixing. A negative Warren–Cowley parameter means that unlike neighbours are commoner than by chance; up to 100% of the weight is on orderings that left the framework.

The lowest ordering of F2:
P1; a 10.782, b 10.784, c 14.404, α 106.8, β 103.7, γ 106.3
Cs 0.277 0.556 0.398
Cs 0.902 0.685 0.623
Cs 0.272 0.344 0.141
Cs 0.674 0.158 0.887
Cs 0.286 0.068 0.885
Cs 0.173 0.947 0.109
Cs 0.408 0.693 0.102
Cs 0.027 0.804 0.374
Cs 0.888 0.355 0.383
Cs 0.505 0.585 0.660
Cs 0.402 0.182 0.614
Cs 0.796 0.892 0.117
Cs 0.182 0.664 0.838
Cs 0.785 0.564 0.876
Cs 0.661 0.445 0.125
Cs 0.037 0.317 0.879
Cs 0.512 0.303 0.391
Cs 0.414 0.906 0.359
Cs 0.650 0.932 0.621
Cs 0.013 0.092 0.612
Na 0.532 0.819 0.886
Na 0.156 0.430 0.613
Na 0.749 0.017 0.379
Na 0.936 0.233 0.121
Sb 0.913 0.939 0.875
Sb 0.030 0.590 0.111
Sb 0.134 0.175 0.369
Sb 0.276 0.820 0.631
Sb 0.410 0.431 0.870
Sb 0.553 0.075 0.131
Sb 0.658 0.661 0.387
Sb 0.771 0.309 0.623
O 0.106 0.628 0.013
O 0.922 0.398 0.057
O 0.917 0.693 0.132
O 0.516 0.322 0.843
O 0.519 0.622 0.920
O 0.342 0.390 0.970
O 0.921 0.006 0.769
O 0.173 0.641 0.234
O 0.517 0.609 0.262
O 0.421 0.866 0.752
O 0.346 0.860 0.530
O 0.169 0.628 0.581
O 0.169 0.927 0.656
O 0.236 0.061 0.344
O 0.966 0.076 0.378
O 0.241 0.327 0.495
O 0.720 0.174 0.122
O 0.447 0.923 0.005
O 0.452 0.189 0.156
O 0.014 0.823 0.872
O 0.996 0.089 0.004
O 0.731 0.839 0.858
O 0.264 0.386 0.749
O 0.593 0.005 0.235
O 0.096 0.245 0.265
O 0.765 0.245 0.730
O 0.953 0.403 0.634
O 0.682 0.157 0.494
O 0.675 0.430 0.628
O 0.772 0.559 0.368
O 0.579 0.622 0.484
O 0.766 0.853 0.444
Cs has 3 to 8 O at 2.84–3.66 Å (uncounted ones from 3.43); Na has 4 O at 2.24–2.30 Å; Sb has 4 O at 1.87–1.88 Å.
Volume 22.57 Å³/atom. Energy +7.2 meV/atom.

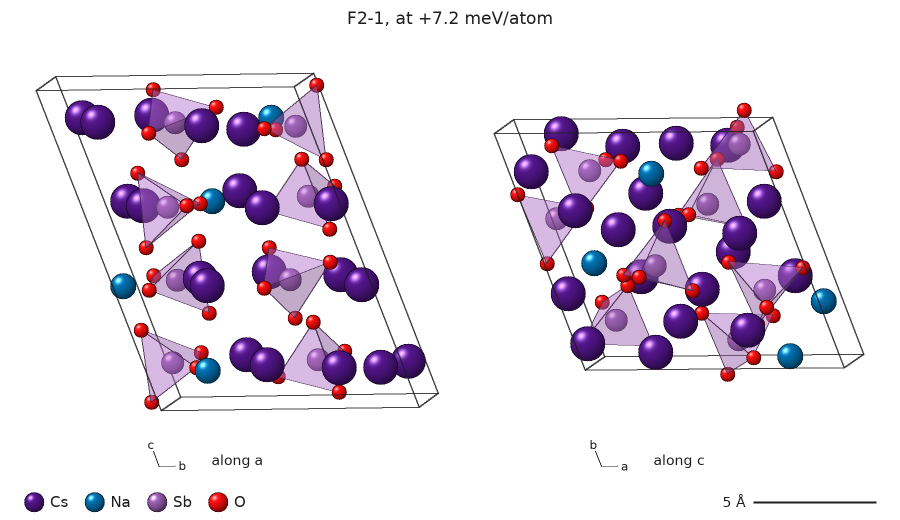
F2-1, at +7.2 meV/atom, seen along a (left) and along c (right), with its conventional cell outlined. Polyhedra are drawn round Sb, and the bonds of Cs and Na are left out.

The special quasirandom structure of F2, relaxed:
P1; a 10.735, b 11.064, c 14.735, α 104.8, β 105.9, γ 105.8
Cs 0.425 0.726 0.626
Cs 0.283 0.062 0.364
Cs 0.716 0.691 0.854
Cs 0.882 0.317 0.179
Cs 0.229 0.500 0.101
Cs 0.339 0.573 0.870
Cs 0.148 0.934 0.605
Cs 0.523 0.101 0.628
Cs 0.549 0.848 0.383
Cs 0.322 0.395 0.319
Cs 0.912 0.220 0.631
Cs 0.776 0.602 0.388
Cs 0.214 0.189 0.874
Cs 0.475 0.216 0.127
Cs 0.611 0.345 0.892
Cs 0.706 0.934 0.097
Cs 0.856 0.129 0.900
Cs 0.607 0.422 0.582
Cs 0.995 0.609 0.662
Cs 0.917 0.996 0.365
Na 0.913 0.642 0.136
Na 0.070 0.865 0.879
Na 0.257 0.845 0.038
Na 0.076 0.444 0.476
Sb 0.091 0.063 0.108
Sb 0.462 0.978 0.886
Sb 0.807 0.869 0.640
Sb 0.151 0.709 0.379
Sb 0.603 0.567 0.112
Sb 0.970 0.494 0.885
Sb 0.269 0.350 0.610
Sb 0.684 0.234 0.385
O 0.317 0.952 0.936
O 0.624 0.118 0.986
O 0.410 0.031 0.774
O 0.727 0.492 0.170
O 0.438 0.429 0.016
O 0.694 0.658 0.042
O 0.018 0.098 0.210
O 0.503 0.822 0.853
O 0.168 0.453 0.650
O 0.165 0.567 0.286
O 0.085 0.646 0.471
O 0.325 0.849 0.460
O 0.033 0.782 0.311
O 0.980 0.912 0.742
O 0.840 0.896 0.526
O 0.698 0.688 0.606
O 0.928 0.494 0.000
O 0.091 0.667 0.904
O 0.810 0.441 0.770
O 0.237 0.003 0.151
O 0.957 0.935 0.984
O 0.159 0.223 0.084
O 0.562 0.681 0.207
O 0.062 0.373 0.864
O 0.714 0.979 0.684
O 0.701 0.126 0.272
O 0.616 0.136 0.460
O 0.859 0.366 0.474
O 0.563 0.324 0.351
O 0.438 0.396 0.716
O 0.299 0.399 0.502
O 0.161 0.166 0.559
Cs has 4 to 8 O at 2.73–3.59 Å (uncounted ones from 3.36); Na has 3 or 4 O at 2.19–2.52 Å; Sb has 4 O at 1.87–1.89 Å.
Volume 23.62 Å³/atom. Energy +32.5 meV/atom.

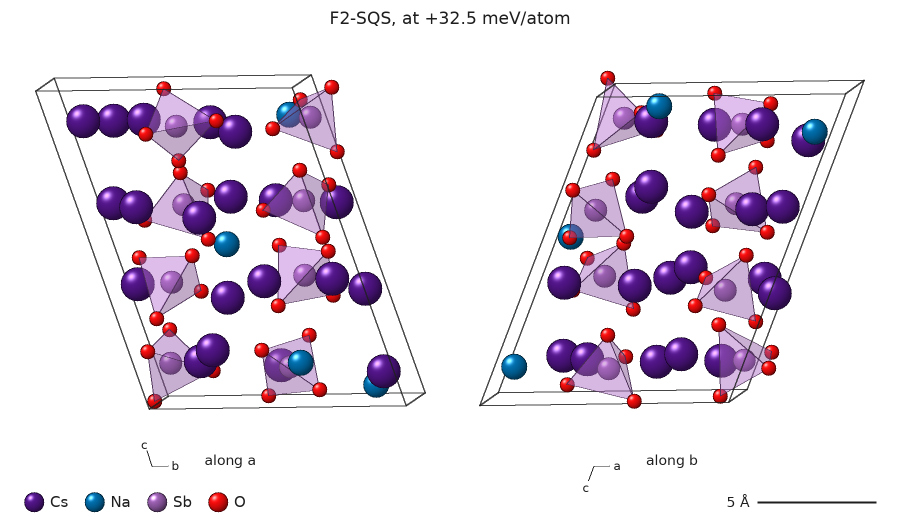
F2-SQS, at +32.5 meV/atom, seen along a (left) and along b (right), with its conventional cell outlined. Polyhedra are drawn round Sb, and the bonds of Cs and Na are left out.

## Competing phases

189 phases of these elements were relaxed in the same potential. They are known or predicted structures, some with an element swapped. The lowest mixture of them with the composition Cs5NaSb2O8, by shares of the atoms, with formation energies in eV per atom:
0.8333 of Cs3SbO4 (Pnma), -1.7719
0.1667 of Na3SbO4 (P2/c), -1.8778
The mixture's formation energy is -1.7895 and that of the lowest state of Cs5NaSb2O8 is -1.7815 eV per atom, so the crystal lies 8.0 meV/atom above the mixture at 0 K, without zero-point energy. At 0 K in this potential, Cs5NaSb2O8 is unstable against decomposition into Cs3SbO4 and Na3SbO4. A competing phase that the list lacks would raise that height.

Other phases, with the space group that each started in, its formation energy in eV per atom and its height in meV per atom above that mixture's plane, which isn't unique, as the mixture has fewer phases than elements:
Cs3SbO3 (P213) -1.687, 0
Na5SbO5 (C2/c) -1.756, 0
Na5SbO5 (C2/m) -1.742, +14
Na5SbO5 (C2) -1.742, +14
Na7SbO6 (P1) -1.660, +26
Na2O (Fm-3m) -1.399, +32
Na7SbO6 (R3) -1.629, +57
Cs3SbO3 (I-43m) -1.626, +61
Na3SbO3 (I-43m) -1.737, +71
CsNaO (P4/nmm) -1.259, +78
Na2O (P42/mnm) -1.335, +96
Na2O (Pnnm) -1.335, +96
Cs2O (R-3m) -1.138, +104
Cs2O (P-3m1) -1.137, +105
Cs4Sb2O5 (Pnma) -1.692, +116
Cs4Sb2O5 (Cm) -1.681, +126
Cs2O (Pnma) -1.103, +140
Na3SbO3 (P213) -1.668, +140
Cs2O (P21/c) -1.092, +150
Na4Sb2O5 (P-1) -1.707, +204
Cs5O2 (C2/c) -0.948, +214
Cs3O (P63/mcm) -0.869, +232
Cs11O3 (P21/c) -0.751, +290
NaSbO3 (R-3) -1.843, +303
Cs2NaSb3O9 (Pn-3) -1.799, +310
CsO (Immm) -1.197, +327
CsSbO3 (R-3) -1.759, +331
CsO (Cmce) -1.185, +339
NaSbO3 (Fd-3m) -1.802, +344
CsSbO2 (C2/c) -1.675, +345
NaSbO3 (Pnna) -1.800, +346
Cs9O2 (P21/m) -0.636, +350
CsO (P-62m) -1.167, +357
Cs4O (I-42d) -0.659, +358
NaSbO3 (Pnma) -1.786, +360
NaO (P-62m) -1.256, +409
NaO (Immm) -1.248, +417
NaO (Cmce) -1.245, +420
Cs6O (P63/m) -0.497, +423
NaO (P63/mmc) -1.242, +423
NaSbO2 (C2/c) -1.659, +432
NaSbO2 (Pbca) -1.656, +434
Cs7O (P-6m2) -0.438, +452
Cs5SbO (C2/c) -0.751, +453
Cs3Sb5O14 (Pbam) -1.747, +458
Cs2Sb4O11 (C2/m) -1.745, +494
Cs6Na2O (I4/mmm) -0.404, +526
Na2Sb4O11 (R-3c) -1.696, +576
Cs3Sb5O9 (P31m) -1.547, +610
Cs2Sb4O7 (P-1) -1.588, +611
Na6O (P63/m) -0.530, +632
Na2Sb4O11 (C2) -1.628, +644
Na2Sb4O7 (C2/c) -1.596, +646
NaSb3O8 (C2/c) -1.658, +667
Cs2Sb4O7 (C2/c) -1.529, +670
Cs2O3 (I-43d) -1.014, +678
Cs (Im-3m) 0.000, +679
NaSb3O8 (P21/c) -1.645, +680
Cs (P63/mmc) 0.001, +680
Cs (Pbcm) 0.001, +680
NaSb3O8 (P21/c) -1.641, +684
Cs3Sb (Pmmn) -0.484, +691
Cs19Na (P2/m) 0.007, +700
Cs3Sb (Fm-3m) -0.474, +701
Cs3Sb (P63cm) -0.473, +702
Cs3Sb (P63/mmc) -0.468, +707
Cs15Na (P-6m2) 0.014, +710
Cs13Na2 (P-1) 0.014, +730
Cs5Na (P4/mmm) 0.007, +733
Cs2NaSb (P63/mmc) -0.511, +735
Cs27Sb10 (C2/m) -0.477, +738
Cs5Na (C2/m) 0.013, +739
Cs4Na (I4/mmm) 0.008, +744
Cs4Na (Ibam) 0.014, +750
Cs5NaSb2 (C2/m) -0.456, +754
NaSb3O8 (Ibam) -1.569, +756
Cs3Na (Cmmm) 0.010, +760
Cs3Na (P63/mmc) 0.017, +767
NaSb5O13 (Cmcm) -1.603, +769
Cs3Na (Pm-3m) 0.023, +773
Cs5Na2 (C2/c) 0.016, +776
Cs7Na3 (P63mc) 0.019, +783
Cs2Na (I4/mmm) 0.014, +788
CsNa2Sb (Pmmn) -0.519, +798
Cs2Sb (Pnma) -0.531, +809
Cs8Na3 (R-3) 0.053, +809
Cs7Na4 (P-6m2) 0.031, +813
Cs4Na3 (P-3) 0.021, +821
Cs5Na4 (C2/m) 0.022, +827
Cs2Na2Sb (R-3m) -0.362, +827
Cs6Na5 (Immm) 0.027, +834
CsNa2Sb (Fm-3m) -0.478, +838
CsNa (Cmcm) 0.020, +840
Cs6Na7 (P63/mmc) 0.017, +848
Na3Sb (P63cm) -0.538, +849
Na3Sb (P63/mmc) -0.537, +850
Cs3Na2 (R-3c) 0.058, +850
CsSb5O8 (P-1) -1.503, +850
NaSb5O8 (P-1) -1.522, +851
CsNa2 (P63/mmc) -0.005, +862
CsO2 (I4/mmm) -0.942, +863
Cs2Na3 (Fdd2) 0.017, +865
CsO2 (P21/m) -0.939, +866
CsO2 (I4/mmm) -0.939, +866
CsNa5Sb2 (Immm) -0.485, +867
Na3Sb (Fm-3m) -0.512, +874
Na2O3 (I-43d) -0.929, +877
Cs3NaSb2 (C2/c) -0.501, +886
CsO2 (Cmmm) -0.912, +894
CsNa3 (C2/m) 0.005, +896
Cs2Na5 (C2/m) 0.020, +901
SbO2 (C2/c) -1.560, +906
Cs2Na7 (R-3m) 0.008, +907
SbO2 (Pna21) -1.556, +911
SbO2 (Pnna) -1.551, +916
Cs3Na11 (Immm) 0.025, +926
Na27Sb10 (C2/m) -0.490, +932
CsNa5 (F-43m) 0.018, +932
CsNaSb (I4/mmm) -0.487, +947
Cs3Sb2 (C2/c) -0.521, +951
CsNa12 (I4/mmm) 0.012, +952
Cs3NaO8 (I-42m) -0.874, +955
Cs3Na13 (Amm2) 0.048, +957
Na (Im-3m) 0.000, +961
Na (I-43d) 0.000, +961
Na (P63/mmc) 0.000, +961
CsNa7 (Immm) 0.036, +963
Sb2O5 (C2/c) -1.472, +981
CsNaO4 (Amm2) -0.857, +995
Sb6O13 (P21/m) -1.457, +1005
Sb6O13 (Imm2) -1.457, +1005
Sb4O7 (P-1) -1.462, +1014
Cs5Sb4 (C2/m) -0.547, +1014
Sb2O3 (Fd-3m) -1.452, +1034
Sb2O3 (Pccn) -1.446, +1040
Na2Sb (P-62c) -0.488, +1040
Na2Sb (P63/mmc) -0.469, +1059
Na2Sb (P-62m) -0.467, +1062
Sb2O3 (P21/c) -1.424, +1062
NaO2 (Pnnm) -0.833, +1066
Sb2O3 (P212121) -1.416, +1070
NaO2 (Pa-3) -0.829, +1071
NaO2 (P21/c) -0.815, +1085
NaO2 (Pbca) -0.808, +1091
Cs3Na2Sb4 (C2/m) -0.516, +1107
CsSb (P21/c) -0.551, +1120
CsSb (P21/c) -0.550, +1120
CsSb (P212121) -0.549, +1122
CsNa2Sb2 (I4/mmm) -0.460, +1125
CsSb (Imma) -0.534, +1136
Sb3O8 (P2/c) -1.245, +1204
Na3Sb2 (Immm) -0.419, +1223
Cs2Na3Sb4 (C2/m) -0.432, +1223
CsO3 (P21/c) -0.646, +1300
Na5Sb4 (C2/m) -0.414, +1303
CsNaSb2 (Pnma) -0.438, +1303
Cs3Sb4 (Immm) -0.422, +1390
Cs8Sb11 (C2) -0.422, +1406
NaSb (P21/c) -0.403, +1410
NaSb (P212121) -0.388, +1424
NaSb (P4/mmm) -0.374, +1438
Cs2Sb3 (Fmmm) -0.429, +1440
NaO3 (Imm2) -0.576, +1441
Cs5Sb8 (P21/c) -0.436, +1464
Cs2O9 (P21/c) -0.460, +1602
CsSb2 (C2/m) -0.394, +1608
NaO4 (P4/mbm) -0.424, +1664
Na2O9 (P21/c) -0.394, +1719
Cs3Sb7 (P41) -0.329, +1739
NaSb2 (C2/m) -0.254, +1841
CsO8 (P1) -0.261, +1920
CsO8 (C2) -0.255, +1926
NaO8 (Cm) -0.184, +2028
NaO8 (C2/m) -0.173, +2039
NaO8 (C2) -0.173, +2039
NaSb5 (Pnma) -0.046, +2334
O2 (C2/m) 0.000, +2369
O2 (P41212) 0.000, +2369
Sb (R-3m) 0.000, +2663
Sb (Pmma) 0.044, +2706
Sb (Pm-3m) 0.044, +2706

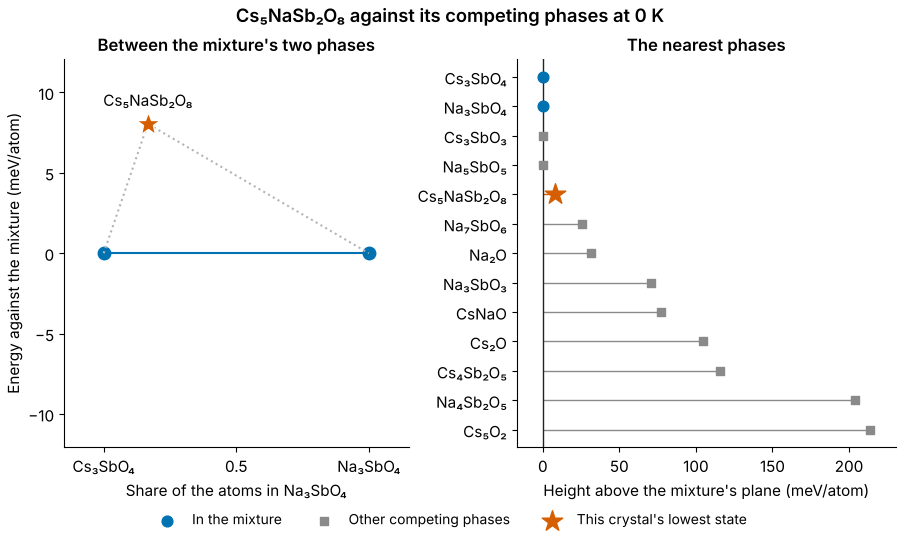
At 0 K the lowest state of Cs5NaSb2O8 lies 8.0 meV/atom above the lowest mixture of the competing phases that were tried, which by shares of the atoms is 83% Cs3SbO4 and 17% Na3SbO4. On the right, the lowest form of each nearby phase is set against a plane through the mixture's energies. With fewer phases than elements that plane isn't unique, so the other phases' heights depend on its choice.

